# Inelastic neutron scattering: K2Rb2AgHgAs6S18, polymorph S5

The nominal charges in K2Rb2AgHgAs6S18 are K +1, Rb +1, Ag +1, Hg +1, As +5 and S -2.

The phonons here are calculated in the learned interatomic potential that was used for the structure search.

A neutron that creates a phonon loses that phonon's energy, so the scattering at each momentum transfer Q maps the spectrum. For one mode of angular frequency ω and eigenvector e, the strength is |Σ b·exp(−Q·U·Q/2)·(Q·e)/√m|²·(n + 1)·ħ/(2ω). Σ runs over the primitive cell's N atoms, b is the natural element's coherent scattering length in pymatgen's table, U the atom's mean square displacement, m its mass and n the mode's occupation. The dynamical matrix is taken at Q with the atoms' positions in its phases, so e already holds the phase factor through which the atoms interfere. S(Q, E) is the sum of the strengths in an energy bin, averaged over the directions of Q, and divided by N and by the bin's width. Modes under 0.1 THz are left out.

## Polymorph S5

The phonons are the learned potential's, from a supercell of 1800 atoms. In each of 40 shells of Q, 0.25 1/Å thick, 100 vectors were drawn at random. The table gives S(Q, E) in thousandths of fm² per meV and atom, averaged over ranges of Q in 1/Å. Empty rows are skipped. Below the optical modes the scattering comes from few of the vectors, and is the least sure. Warming fills the low modes, but its thermal factor also weakens every one-phonon line, so the warm spectrum can lie under the cold one at high energies.

| Energy (meV) | 20 K, Q 0 to 2 | 20 K, Q 2 to 4 | 20 K, Q 4 to 6 | 20 K, Q 6 to 8 | 20 K, Q 8 to 10 | 300 K, Q 2 to 10 |
| --- | --- | --- | --- | --- | --- | --- |
| 0.0 to 1.6 | 3.1 | 39.4 | 84.9 | 156.2 | 213.7 | 355.9 |
| 1.6 to 3.3 | 8.0 | 78.9 | 184.7 | 314.8 | 465.4 | 534.1 |
| 3.3 to 4.9 | 9.6 | 85.9 | 203.2 | 366.7 | 534.5 | 450.0 |
| 4.9 to 6.6 | 7.1 | 61.1 | 145.8 | 259.0 | 382.3 | 261.0 |
| 6.6 to 8.2 | 5.4 | 47.2 | 108.0 | 195.8 | 289.1 | 174.9 |
| 8.2 to 9.9 | 4.2 | 34.6 | 82.2 | 146.4 | 216.8 | 110.2 |
| 9.9 to 11.5 | 3.7 | 29.1 | 68.9 | 122.7 | 182.4 | 83.1 |
| 11.5 to 13.2 | 2.3 | 18.6 | 45.0 | 83.5 | 120.7 | 50.8 |
| 13.2 to 14.8 | 1.8 | 16.8 | 39.7 | 69.5 | 106.0 | 42.3 |
| 14.8 to 16.4 | 1.6 | 14.5 | 34.5 | 59.1 | 87.8 | 32.3 |
| 16.4 to 18.1 | 0.9 | 7.8 | 18.6 | 32.1 | 46.8 | 16.4 |
| 18.1 to 19.7 | 0.7 | 5.8 | 13.6 | 24.4 | 34.4 | 10.9 |
| 19.7 to 21.4 | 0.7 | 5.6 | 12.5 | 24.3 | 33.4 | 10.1 |
| 21.4 to 23.0 | 0.6 | 4.7 | 10.2 | 19.0 | 27.7 | 7.8 |
| 23.0 to 24.7 | 0.5 | 3.3 | 7.8 | 14.2 | 20.6 | 5.6 |
| 24.7 to 26.3 | 0.5 | 3.0 | 7.4 | 12.6 | 18.6 | 5.1 |
| 26.3 to 28.0 | 0.7 | 4.1 | 9.9 | 18.4 | 26.5 | 7.0 |
| 28.0 to 29.6 | 0.2 | 1.1 | 2.6 | 4.8 | 7.1 | 1.8 |
| 29.6 to 31.2 | 0.4 | 1.8 | 5.0 | 8.6 | 12.4 | 3.1 |
| 31.2 to 32.9 | 0.1 | 0.5 | 1.6 | 3.0 | 4.2 | 1.1 |
| 32.9 to 34.5 | 0.1 | 0.5 | 1.5 | 2.7 | 3.8 | 0.9 |
| 36.2 to 37.8 | 0.1 | 0.5 | 1.2 | 2.3 | 3.1 | 0.7 |
| 39.5 to 41.1 | 0.3 | 1.4 | 4.1 | 7.4 | 9.9 | 2.6 |
| 41.1 to 42.8 | 0.5 | 1.9 | 6.3 | 11.3 | 14.2 | 3.4 |
| 42.8 to 44.4 | 0.7 | 2.9 | 9.1 | 15.9 | 22.0 | 5.2 |
| 44.4 to 46.1 | 0.6 | 2.5 | 8.0 | 13.6 | 18.1 | 4.2 |
| 46.1 to 47.7 | 0.4 | 1.7 | 5.5 | 9.5 | 12.7 | 2.8 |
| 47.7 to 49.3 | 0.2 | 0.7 | 2.4 | 4.5 | 5.6 | 1.4 |
| 49.3 to 51.0 | 0.3 | 1.1 | 3.7 | 6.2 | 8.1 | 1.9 |
| 51.0 to 52.6 | 0.3 | 1.1 | 3.4 | 5.9 | 8.5 | 1.7 |
| 52.6 to 54.3 | 0.2 | 0.7 | 2.5 | 4.0 | 5.4 | 0.9 |
| 54.3 to 55.9 | 0.1 | 0.6 | 1.9 | 2.9 | 4.6 | 0.7 |
| 59.2 to 60.9 | 0.2 | 0.8 | 2.9 | 4.4 | 7.2 | 1.3 |
| 60.9 to 62.5 | 0.4 | 1.3 | 4.3 | 6.5 | 10.3 | 1.9 |
| 62.5 to 64.1 | 0.1 | 0.2 | 0.8 | 1.2 | 1.5 | 0.3 |

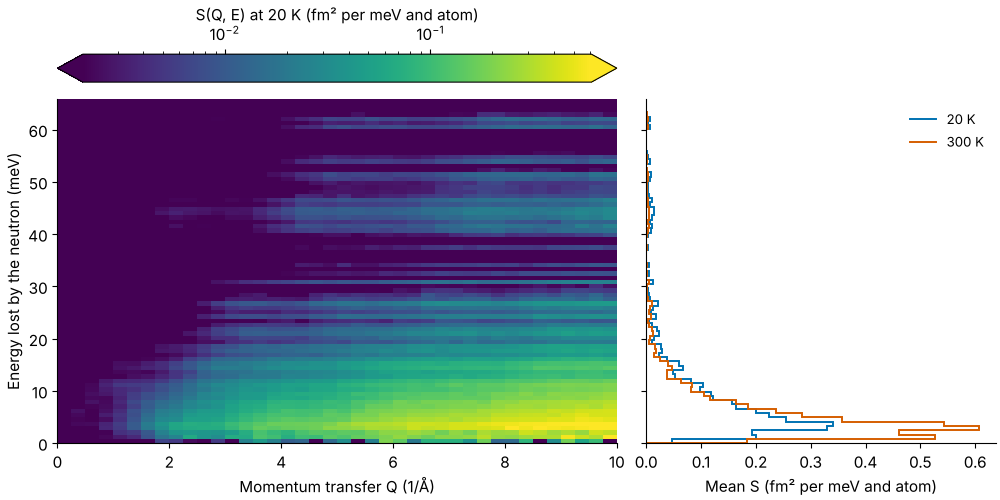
The coherent one-phonon scattering by a powder of S5 at 20 K (left, on a logarithmic scale), and its mean over Q from 2 to 10 1/Å at two temperatures (right). The speckle comes from sampling 100 vectors in each shell of Q.

These are the peaks of the mean spectrum at 20 K. A peak is a bin, 0.82 meV wide, that stands over three combined standard errors above the dip between it and any higher one. The search starts after the first bin that lies wholly above 0.1 THz, and at most the ten highest are listed.

| Energy (meV) | THz | S (fm² per meV and atom) | Standard error of S over ten batches of directions |
| --- | --- | --- | --- |
| 3.7 | 0.89 | 0.3408 | ±0.0033 |
| 11.1 | 2.68 | 0.1034 | ±0.0007 |
| 14.4 | 3.48 | 0.0668 | ±0.0006 |
| 17.7 | 4.28 | 0.0295 | ±0.0002 |
| 21.0 | 5.07 | 0.0232 | ±0.0002 |
| 24.3 | 5.87 | 0.0174 | ±0.0002 |
| 26.7 | 6.46 | 0.0219 | ±0.0005 |
| 30.8 | 7.46 | 0.0124 | ±0.0001 |
| 41.5 | 10.04 | 0.0105 | ±0.0003 |
| 44.0 | 10.64 | 0.0139 | ±0.0002 |

## Limits

As a test, six supercells were drawn from the harmonic phonons' own distribution of displacements, with zero-point motion. This is the rms force that the harmonic constants miss in them, as a share of the whole, at the first of 100, 300 and 600 K where it passes 40%. The test's supercell is smaller than the phonons', and has harmonic constants of its own. A large share need not shift an element's mean frequency much.

| T (K) | All atoms of S5 | S | K | As | Rb | Ag | Hg |
| --- | --- | --- | --- | --- | --- | --- | --- |
| 300 | 33% | 33% | 41% | 29% | 57% | 54% | 38% |
| 600 | 46% | 45% | 53% | 38% | 76% | 67% | 60% |

The bars cover the sampling alone. Incoherent scattering, absorption, scattering by several phonons and the modes' widths are left out, as is which Q and E an instrument can reach. In S5 46% of the rms force at 600 K isn't harmonic, so its values at that temperature and above are rough. For Rb in S5 57% of the rms force isn't harmonic at 300 K, so that element's motion is rough from there. No separate long-range electric term is added to the phonons, so the splitting of longitudinal from transverse optical modes is missing at Γ and rough near it. Neutrons are strongly absorbed by natural Hg, and that absorption is left out.
